# The vibrations of Co3Mo5F26

The nominal charges in Co3Mo5F26 are Co +2, Mo +4 and F -1. These are the harmonic vibrations of its low states, in a learned interatomic potential.

## S1, at 0.0 meV/atom

Harmonic phonons, in a supercell of 68 atoms: the mean frequency is 8.84 THz and the highest 21.87 THz.
This small supercell only interpolates most wave vectors, so imaginary modes in it are weak evidence of instability. They came out at q = (0.5, 0, 0.5), 2.66i THz (its cell is too large to follow); q = (0.5, 0, 0), 2.46i THz (its cell is too large to follow); q = (0, 0.5, 0), 1.28i THz (its cell is too large to follow).
On the mesh, 0.8% of the modes came out below 0.3i THz. Imaginary modes count as real in what follows.
The zero-point energy is 55.0 meV/atom. The vibrational free energy is 18.1 meV/atom at 300 K and -224.4 at 900 K, with entropies of 2.94 and 5.97 k per atom.

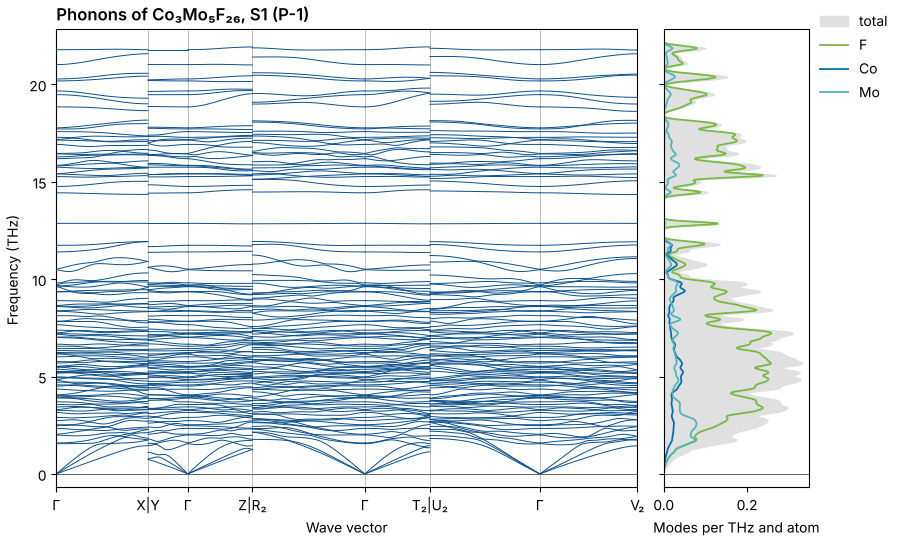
The phonon dispersion of S1, the lowest state, and its density of states by element, from finite displacements in a supercell of 1088 atoms in the learned potential, with no splitting of longitudinal and transverse optical modes at Γ. No branch is imaginary. The search's smaller supercell had given 2.66i THz at q = (0.5, 0, 0.5), which this one doesn't bear out. The top tenth of the frequency range, which ends near 22.0 THz, is 81% F and 19% Mo by kinetic energy, and the lowest 15% of the modes are 58% F and 32% Mo.

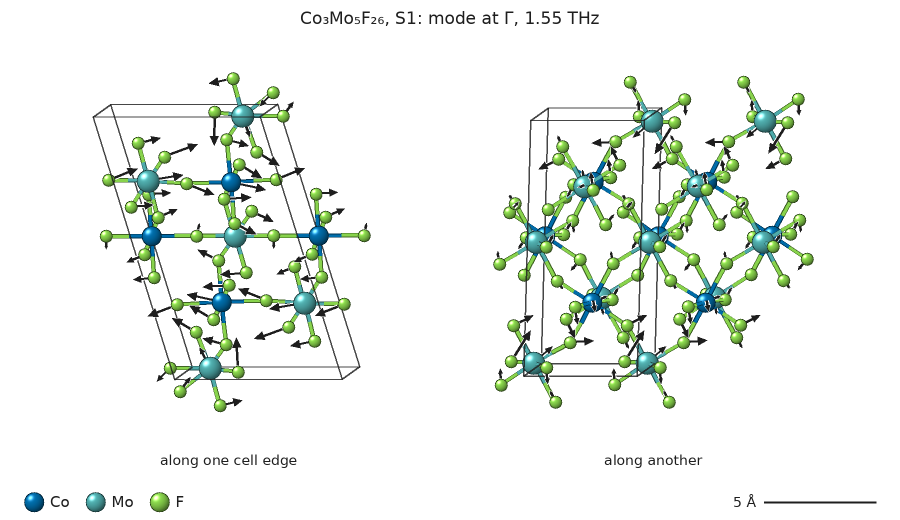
The lowest optical mode at Γ, in S1: 1.55 THz (52 cm⁻¹). By kinetic energy it is 48% F, 33% Mo and 19% Co. The arrows give the atoms' displacements, much enlarged and seen along two edges of the cell. Those under 15% of the largest are left out.

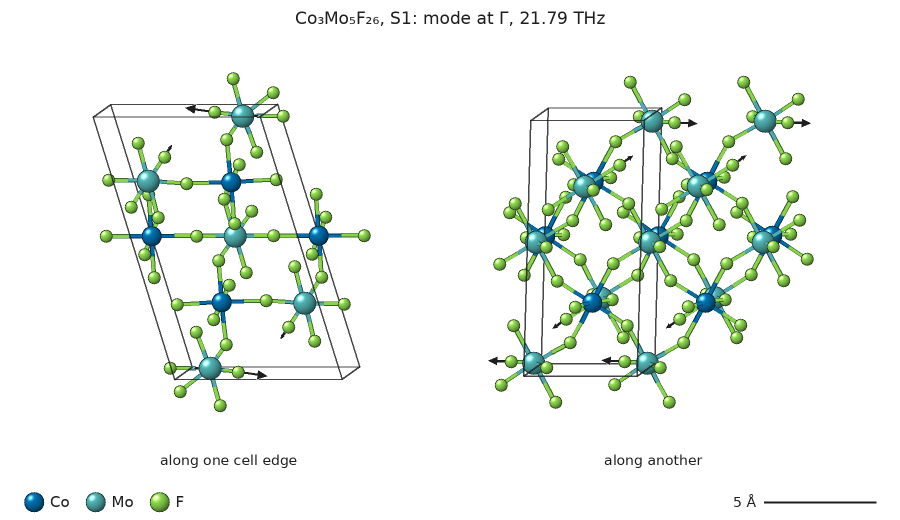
The highest mode at Γ, in S1: 21.79 THz (727 cm⁻¹). By kinetic energy it is 82% F and 18% Mo. The arrows give the atoms' displacements, much enlarged and seen along two edges of the cell. Those under 15% of the largest are left out.

## S12, at +6.6 meV/atom

Harmonic phonons, in a supercell of 68 atoms: the mean frequency is 9.02 THz and the highest 20.70 THz.
This small supercell only interpolates most wave vectors, so imaginary modes in it are weak evidence of instability. They came out at q = (0, 0.5, 0), 1.64i THz (its cell is too large to follow); q = (0.5, 0.5, 0), 1.59i THz (its cell is too large to follow); q = (0, 0.5, 0.5), 1.49i THz (its cell is too large to follow); q = (0.5, 0, 0), 1.15i THz (its cell is too large to follow).
On the mesh, 0.7% of the modes came out below 0.3i THz. Imaginary modes count as real in what follows.
The zero-point energy is 56.0 meV/atom. The vibrational free energy is 21.0 meV/atom at 300 K and -215.7 at 900 K, with entropies of 2.83 and 5.86 k per atom.

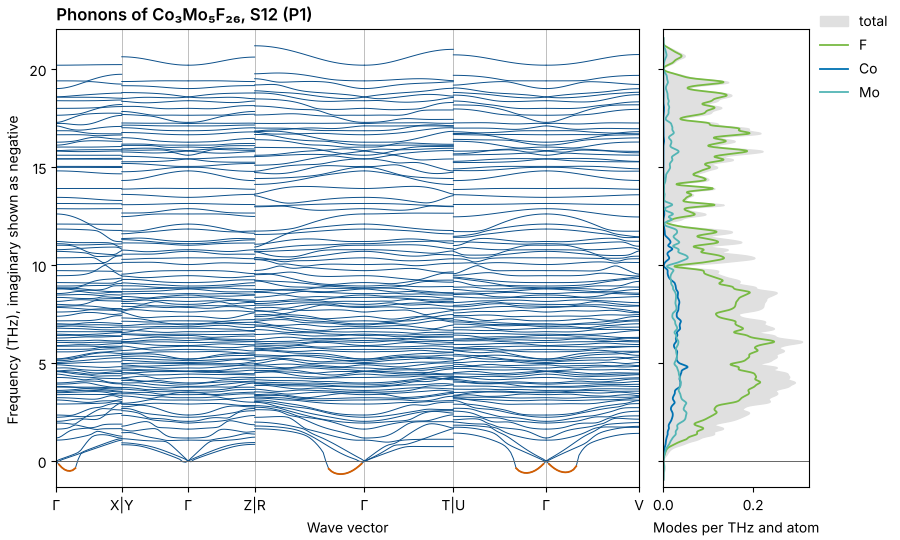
The phonon dispersion of S12, at +6.6 meV/atom, and its density of states by element, from finite displacements in a supercell of 272 atoms in the learned potential, with no splitting of longitudinal and transverse optical modes at Γ. A branch dips to 0.67i THz, but only where it is interpolated: at the wave vectors that the supercell holds, none is imaginary. The search's smaller supercell had given 1.64i THz at q = (0, 0.5, 0), which this one doesn't bear out. The top tenth of the frequency range, which ends near 21.2 THz, is 89% F by kinetic energy, and the lowest 15% of the modes are 66% F and 24% Mo.

## S18, at +7.0 meV/atom

Harmonic phonons, in a supercell of 68 atoms: the mean frequency is 8.94 THz and the highest 20.71 THz.
This small supercell only interpolates most wave vectors, so imaginary modes in it are weak evidence of instability. They came out at q = (0, 0.5, 0), 1.20i THz (its cell is too large to follow); q = (0, 0.5, 0.5), 1.04i THz (its cell is too large to follow); q = (0, 0, 0.5), 0.49i THz (its cell is too large to follow); q = (0.5, 0, 0), 0.44i THz (its cell is too large to follow).
On the mesh, 0.5% of the modes came out below 0.3i THz. Imaginary modes count as real in what follows.
The zero-point energy is 55.5 meV/atom. The vibrational free energy is 19.4 meV/atom at 300 K and -220.2 at 900 K, with entropies of 2.89 and 5.92 k per atom.

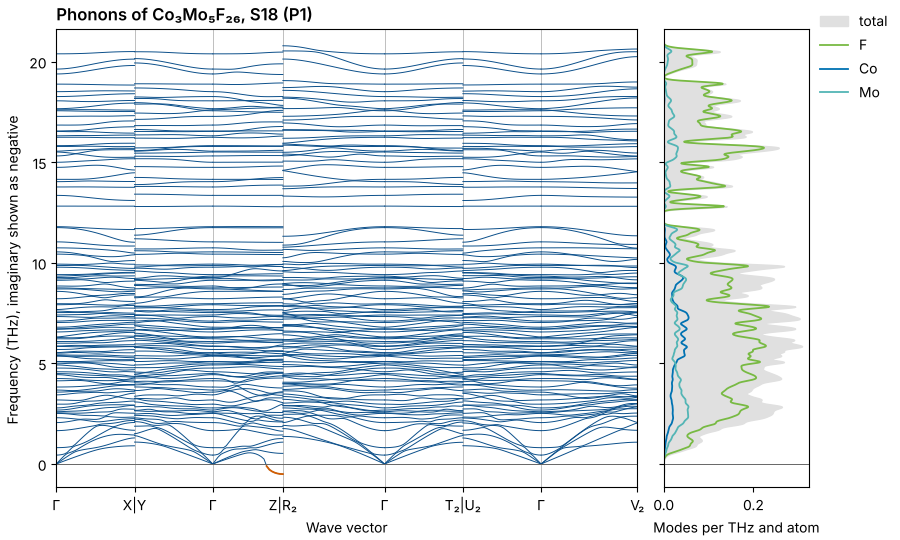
The phonon dispersion of S18, at +7.0 meV/atom, and its density of states by element, from finite displacements in a supercell of 1088 atoms in the learned potential, with no splitting of longitudinal and transverse optical modes at Γ. Branches fall to 0.51i THz, though under 0.05% of the mesh's modes lie below 0.3i THz, so it is dynamically unstable. The top tenth of the frequency range, which ends near 20.8 THz, is 90% F by kinetic energy.

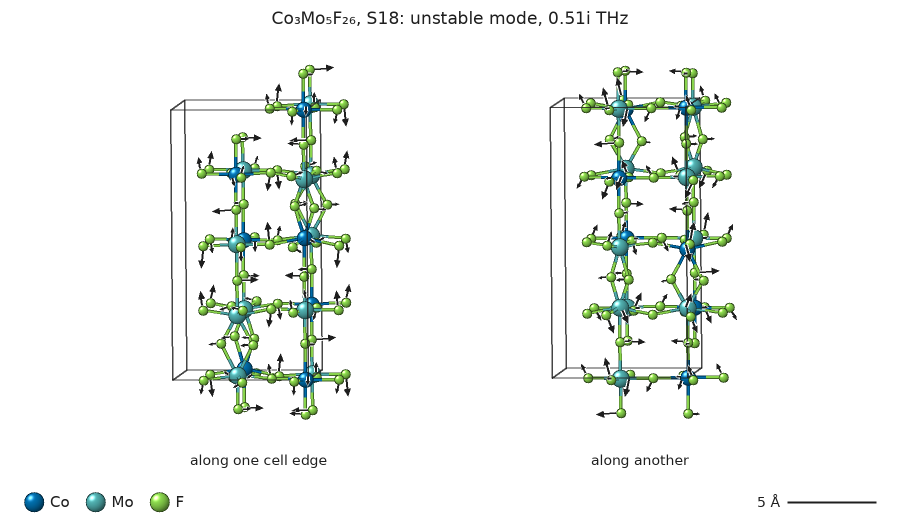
The softest mode of S18 among the wave vectors that the supercell holds, 0.51i THz at q = (0, 0, 0.5) in the primitive cell's axes, which is 87% F by kinetic energy. Moved along it and relaxed, the structure fell by 0.4 meV/atom. The arrows give the atoms' displacements, much enlarged and seen along two edges of the cell. Those under 15% of the largest are left out.
